# Local structure and the atoms' vibrations: Li5H2NO2, polymorph S26

The nominal charges in Li5H2NO2 are Li +1, H +1, N -3 and O -2.

The phonons here are calculated in the learned interatomic potential that was used for the structure search.

Total scattering and X-ray absorption fine structure see distances between atoms, blurred by vibration. Neighbours tend to move together, so the blur is less than their separate motions would give. For two atoms joined by the unit vector d, the mean square relative displacement is σ² = d·U₁·d + d·U₂·d − 2⟨(d·u₁)(d·u₂)⟩, where U is an atom's own mean square displacement and the last term is summed over all the phonons with their phases.

## Polymorph S26

The phonons are the learned potential's, from a supercell of 4260 atoms and a mesh of 12×8×4 wave vectors. Distances are those of its static structure, with no thermal expansion.

### Near contacts

Each row is a set of contacts that symmetry makes equal, in the first shell of its two elements. Two elements are listed if their shortest distance is within 1.25 times the larger of their nearest-neighbour distances. A shell ends at the widest gap in their distances that begins within 1.35 times the shortest. σ² is in Å². The last column is the share of the two atoms' separate motion at 300 K that their moving together removes.

| Pair | Length (Å) | In the primitive cell | σ² at 20 K | σ² at 100 K | σ² at 200 K | σ² at 300 K | σ² at 450 K | σ² at 600 K | Correlation |
| --- | --- | --- | --- | --- | --- | --- | --- | --- | --- |
| Li–H | 1.997 | 1 | 0.0253 | 0.0255 | 0.0270 | 0.0303 | 0.0370 | 0.0447 | 33% |
| Li–H | 1.998 | 1 | 0.0253 | 0.0255 | 0.0270 | 0.0302 | 0.0369 | 0.0446 | 33% |
| Li–H | 2.010 | 1 | 0.0263 | 0.0266 | 0.0286 | 0.0322 | 0.0396 | 0.0480 | 38% |
| Li–H | 2.014 | 1 | 0.0264 | 0.0268 | 0.0288 | 0.0326 | 0.0400 | 0.0487 | 38% |
| Li–H | 2.046 | 1 | 0.0269 | 0.0283 | 0.0311 | 0.0351 | 0.0431 | 0.0524 | 40% |
| Li–H | 2.048 | 1 | 0.0270 | 0.0284 | 0.0312 | 0.0353 | 0.0433 | 0.0527 | 39% |
| Li–H | 2.134 | 1 | 0.0274 | 0.0281 | 0.0311 | 0.0362 | 0.0457 | 0.0564 | 27% |
| Li–H | 2.135 | 1 | 0.0274 | 0.0281 | 0.0312 | 0.0363 | 0.0458 | 0.0565 | 27% |
| Li–H | 2.138 | 1 | 0.0372 | 0.0449 | 0.0603 | 0.0789 | 0.1092 | 0.1408 | 28% |
| Li–H | 2.144 | 1 | 0.0374 | 0.0452 | 0.0608 | 0.0797 | 0.1104 | 0.1425 | 27% |
| Li–H | 2.224 | 1 | 0.0359 | 0.0508 | 0.0743 | 0.1003 | 0.1415 | 0.1839 | 7% |
| Li–H | 2.229 | 1 | 0.0358 | 0.0506 | 0.0739 | 0.0997 | 0.1406 | 0.1827 | 7% |
| Li–H | 2.241 | 1 | 0.0317 | 0.0323 | 0.0353 | 0.0405 | 0.0506 | 0.0623 | 34% |
| Li–H | 2.246 | 1 | 0.0316 | 0.0323 | 0.0353 | 0.0405 | 0.0507 | 0.0624 | 34% |
| Li–H | 2.269 | 1 | 0.0287 | 0.0299 | 0.0330 | 0.0379 | 0.0476 | 0.0586 | 31% |
| Li–H | 2.271 | 1 | 0.0286 | 0.0298 | 0.0327 | 0.0376 | 0.0471 | 0.0579 | 31% |
| H–N | 1.016 | 1 | 0.0051 | 0.0051 | 0.0051 | 0.0051 | 0.0051 | 0.0051 | 79% |
| H–N | 1.016 | 1 | 0.0051 | 0.0051 | 0.0051 | 0.0051 | 0.0051 | 0.0051 | 75% |
| H–N | 1.016 | 1 | 0.0051 | 0.0051 | 0.0051 | 0.0051 | 0.0051 | 0.0051 | 75% |
| H–N | 1.016 | 1 | 0.0051 | 0.0051 | 0.0051 | 0.0051 | 0.0051 | 0.0051 | 79% |
| H–N | 1.017 | 1 | 0.0052 | 0.0052 | 0.0052 | 0.0052 | 0.0052 | 0.0052 | 82% |
| H–N | 1.017 | 1 | 0.0052 | 0.0052 | 0.0052 | 0.0052 | 0.0052 | 0.0052 | 82% |
| H–N | 1.019 | 1 | 0.0052 | 0.0052 | 0.0052 | 0.0052 | 0.0052 | 0.0052 | 84% |
| H–N | 1.019 | 1 | 0.0052 | 0.0052 | 0.0052 | 0.0052 | 0.0052 | 0.0052 | 77% |
| H–N | 1.019 | 1 | 0.0052 | 0.0052 | 0.0052 | 0.0052 | 0.0052 | 0.0052 | 77% |
| H–N | 1.019 | 1 | 0.0052 | 0.0052 | 0.0052 | 0.0052 | 0.0052 | 0.0052 | 84% |
| H–N | 1.021 | 1 | 0.0052 | 0.0052 | 0.0052 | 0.0052 | 0.0052 | 0.0052 | 77% |
| H–N | 1.021 | 1 | 0.0052 | 0.0052 | 0.0052 | 0.0052 | 0.0052 | 0.0052 | 77% |
| Li–Li | 2.242 | 1 | 0.0090 | 0.0091 | 0.0098 | 0.0112 | 0.0141 | 0.0174 | 48% |
| Li–Li | 2.243 | 1 | 0.0094 | 0.0098 | 0.0111 | 0.0131 | 0.0169 | 0.0211 | 53% |
| Li–Li | 2.246 | 1 | 0.0092 | 0.0093 | 0.0100 | 0.0114 | 0.0144 | 0.0178 | 48% |
| Li–Li | 2.246 | 1 | 0.0090 | 0.0091 | 0.0097 | 0.0110 | 0.0138 | 0.0170 | 45% |
| Li–Li | 2.247 | 1 | 0.0094 | 0.0099 | 0.0111 | 0.0131 | 0.0169 | 0.0211 | 53% |
| Li–Li | 2.249 | 1 | 0.0090 | 0.0091 | 0.0097 | 0.0111 | 0.0139 | 0.0172 | 46% |
| Li–Li | 2.250 | 1 | 0.0092 | 0.0093 | 0.0100 | 0.0115 | 0.0144 | 0.0178 | 48% |
| Li–Li | 2.252 | 1 | 0.0091 | 0.0092 | 0.0099 | 0.0114 | 0.0144 | 0.0177 | 49% |
| Li–Li | 2.253 | 1 | 0.0091 | 0.0092 | 0.0099 | 0.0114 | 0.0143 | 0.0177 | 49% |
| Li–Li | 2.255 | 1 | 0.0091 | 0.0092 | 0.0099 | 0.0114 | 0.0143 | 0.0177 | 47% |
| Li–Li | 2.256 | 1 | 0.0090 | 0.0090 | 0.0097 | 0.0111 | 0.0139 | 0.0171 | 45% |
| Li–Li | 2.257 | 1 | 0.0090 | 0.0091 | 0.0097 | 0.0111 | 0.0139 | 0.0171 | 45% |
| Li–Li | 2.259 | 1 | 0.0091 | 0.0092 | 0.0098 | 0.0112 | 0.0141 | 0.0174 | 46% |
| Li–Li | 2.260 | 1 | 0.0094 | 0.0094 | 0.0101 | 0.0116 | 0.0147 | 0.0182 | 49% |
| Li–Li | 2.262 | 1 | 0.0091 | 0.0092 | 0.0098 | 0.0112 | 0.0141 | 0.0174 | 46% |
| Li–Li | 2.266 | 1 | 0.0091 | 0.0092 | 0.0099 | 0.0113 | 0.0142 | 0.0176 | 46% |
| Li–Li | 2.272 | 1 | 0.0095 | 0.0096 | 0.0105 | 0.0122 | 0.0155 | 0.0193 | 50% |
| Li–Li | 2.286 | 1 | 0.0092 | 0.0093 | 0.0100 | 0.0115 | 0.0144 | 0.0179 | 44% |
| Li–Li | 2.293 | 1 | 0.0097 | 0.0107 | 0.0128 | 0.0156 | 0.0207 | 0.0262 | 29% |
| Li–Li | 2.295 | 1 | 0.0098 | 0.0108 | 0.0129 | 0.0159 | 0.0210 | 0.0266 | 29% |
| Li–Li | 2.297 | 1 | 0.0097 | 0.0099 | 0.0108 | 0.0126 | 0.0161 | 0.0200 | 50% |
| Li–Li | 2.297 | 1 | 0.0093 | 0.0094 | 0.0101 | 0.0116 | 0.0146 | 0.0180 | 44% |
| Li–Li | 2.301 | 1 | 0.0093 | 0.0094 | 0.0101 | 0.0116 | 0.0146 | 0.0181 | 41% |
| Li–Li | 2.301 | 1 | 0.0093 | 0.0094 | 0.0101 | 0.0116 | 0.0146 | 0.0181 | 41% |
| Li–Li | 2.306 | 1 | 0.0095 | 0.0095 | 0.0103 | 0.0119 | 0.0150 | 0.0186 | 42% |
| Li–Li | 2.307 | 1 | 0.0094 | 0.0095 | 0.0102 | 0.0118 | 0.0149 | 0.0184 | 41% |
| Li–Li | 2.309 | 1 | 0.0093 | 0.0094 | 0.0102 | 0.0117 | 0.0148 | 0.0184 | 41% |
| Li–Li | 2.309 | 1 | 0.0094 | 0.0096 | 0.0107 | 0.0125 | 0.0159 | 0.0198 | 37% |
| Li–Li | 2.309 | 1 | 0.0094 | 0.0095 | 0.0102 | 0.0117 | 0.0148 | 0.0183 | 40% |
| Li–Li | 2.309 | 1 | 0.0094 | 0.0095 | 0.0102 | 0.0117 | 0.0147 | 0.0182 | 40% |
| Li–Li | 2.310 | 1 | 0.0093 | 0.0094 | 0.0102 | 0.0117 | 0.0148 | 0.0184 | 41% |
| Li–Li | 2.310 | 1 | 0.0094 | 0.0095 | 0.0102 | 0.0117 | 0.0148 | 0.0183 | 40% |
| Li–Li | 2.310 | 2 | 0.0094 | 0.0095 | 0.0102 | 0.0117 | 0.0148 | 0.0183 | 40% |
| Li–Li | 2.310 | 1 | 0.0094 | 0.0095 | 0.0102 | 0.0117 | 0.0147 | 0.0182 | 40% |
| Li–Li | 2.311 | 1 | 0.0095 | 0.0097 | 0.0107 | 0.0125 | 0.0161 | 0.0200 | 37% |
| Li–Li | 2.311 | 1 | 0.0093 | 0.0095 | 0.0103 | 0.0120 | 0.0152 | 0.0188 | 41% |
| Li–Li | 2.311 | 1 | 0.0094 | 0.0095 | 0.0103 | 0.0120 | 0.0152 | 0.0189 | 41% |
| Li–Li | 2.312 | 1 | 0.0095 | 0.0097 | 0.0108 | 0.0126 | 0.0162 | 0.0202 | 38% |
| Li–Li | 2.312 | 1 | 0.0095 | 0.0096 | 0.0103 | 0.0119 | 0.0150 | 0.0187 | 41% |
| Li–Li | 2.312 | 2 | 0.0096 | 0.0097 | 0.0105 | 0.0122 | 0.0155 | 0.0193 | 42% |
| Li–Li | 2.313 | 1 | 0.0095 | 0.0096 | 0.0104 | 0.0120 | 0.0152 | 0.0189 | 41% |
| Li–Li | 2.313 | 1 | 0.0095 | 0.0098 | 0.0108 | 0.0127 | 0.0163 | 0.0203 | 38% |
| Li–Li | 2.313 | 1 | 0.0096 | 0.0097 | 0.0105 | 0.0121 | 0.0153 | 0.0190 | 42% |
| Li–Li | 2.313 | 1 | 0.0095 | 0.0096 | 0.0104 | 0.0121 | 0.0154 | 0.0191 | 40% |
| Li–Li | 2.314 | 1 | 0.0096 | 0.0097 | 0.0105 | 0.0121 | 0.0154 | 0.0191 | 42% |
| Li–Li | 2.314 | 1 | 0.0095 | 0.0096 | 0.0104 | 0.0121 | 0.0154 | 0.0191 | 40% |
| Li–Li | 2.317 | 1 | 0.0095 | 0.0096 | 0.0103 | 0.0119 | 0.0151 | 0.0187 | 41% |
| Li–Li | 2.317 | 1 | 0.0095 | 0.0095 | 0.0103 | 0.0118 | 0.0149 | 0.0185 | 41% |
| Li–Li | 2.318 | 1 | 0.0094 | 0.0095 | 0.0103 | 0.0118 | 0.0150 | 0.0186 | 40% |
| Li–Li | 2.318 | 1 | 0.0096 | 0.0096 | 0.0104 | 0.0120 | 0.0152 | 0.0189 | 43% |
| Li–Li | 2.318 | 1 | 0.0094 | 0.0095 | 0.0103 | 0.0118 | 0.0150 | 0.0186 | 40% |
| Li–Li | 2.319 | 1 | 0.0096 | 0.0096 | 0.0104 | 0.0120 | 0.0152 | 0.0188 | 42% |
| Li–Li | 2.319 | 1 | 0.0096 | 0.0096 | 0.0104 | 0.0120 | 0.0152 | 0.0188 | 42% |
| Li–Li | 2.320 | 1 | 0.0096 | 0.0097 | 0.0104 | 0.0120 | 0.0152 | 0.0189 | 42% |
| Li–Li | 2.320 | 1 | 0.0096 | 0.0097 | 0.0105 | 0.0121 | 0.0154 | 0.0191 | 42% |
| Li–Li | 2.320 | 1 | 0.0096 | 0.0097 | 0.0105 | 0.0121 | 0.0154 | 0.0191 | 42% |
| Li–Li | 2.321 | 1 | 0.0095 | 0.0096 | 0.0104 | 0.0119 | 0.0151 | 0.0187 | 41% |
| Li–Li | 2.321 | 1 | 0.0096 | 0.0097 | 0.0105 | 0.0121 | 0.0153 | 0.0190 | 42% |
| Li–Li | 2.322 | 1 | 0.0095 | 0.0096 | 0.0104 | 0.0120 | 0.0152 | 0.0188 | 41% |
| Li–Li | 2.323 | 1 | 0.0096 | 0.0097 | 0.0105 | 0.0121 | 0.0154 | 0.0191 | 42% |
| Li–Li | 2.327 | 1 | 0.0094 | 0.0095 | 0.0102 | 0.0118 | 0.0149 | 0.0184 | 41% |
| Li–Li | 2.328 | 1 | 0.0094 | 0.0095 | 0.0102 | 0.0118 | 0.0149 | 0.0184 | 41% |
| Li–Li | 2.333 | 2 | 0.0099 | 0.0100 | 0.0112 | 0.0131 | 0.0169 | 0.0211 | 44% |
| Li–Li | 2.337 | 1 | 0.0095 | 0.0098 | 0.0108 | 0.0126 | 0.0161 | 0.0201 | 42% |
| Li–Li | 2.337 | 1 | 0.0096 | 0.0097 | 0.0106 | 0.0122 | 0.0156 | 0.0194 | 42% |
| Li–Li | 2.337 | 1 | 0.0095 | 0.0097 | 0.0108 | 0.0125 | 0.0160 | 0.0200 | 42% |
| Li–Li | 2.338 | 1 | 0.0096 | 0.0099 | 0.0111 | 0.0131 | 0.0169 | 0.0212 | 42% |
| Li–Li | 2.338 | 1 | 0.0099 | 0.0100 | 0.0110 | 0.0128 | 0.0165 | 0.0205 | 46% |
| Li–Li | 2.339 | 1 | 0.0096 | 0.0099 | 0.0111 | 0.0132 | 0.0170 | 0.0212 | 41% |
| Li–Li | 2.340 | 1 | 0.0096 | 0.0097 | 0.0106 | 0.0123 | 0.0157 | 0.0195 | 42% |
| Li–Li | 2.345 | 1 | 0.0098 | 0.0099 | 0.0107 | 0.0124 | 0.0158 | 0.0196 | 44% |
| Li–Li | 2.347 | 1 | 0.0099 | 0.0101 | 0.0112 | 0.0132 | 0.0170 | 0.0212 | 42% |
| Li–Li | 2.348 | 1 | 0.0099 | 0.0101 | 0.0112 | 0.0132 | 0.0170 | 0.0213 | 42% |
| Li–Li | 2.461 | 1 | 0.0121 | 0.0144 | 0.0190 | 0.0248 | 0.0343 | 0.0443 | 25% |
| Li–Li | 2.461 | 1 | 0.0121 | 0.0145 | 0.0192 | 0.0251 | 0.0348 | 0.0450 | 25% |
| Li–Li | 2.466 | 1 | 0.0120 | 0.0124 | 0.0146 | 0.0180 | 0.0241 | 0.0307 | 46% |
| Li–Li | 2.547 | 1 | 0.0106 | 0.0107 | 0.0118 | 0.0140 | 0.0181 | 0.0227 | 41% |
| Li–Li | 2.692 | 1 | 0.0118 | 0.0122 | 0.0142 | 0.0174 | 0.0231 | 0.0294 | 29% |
| Li–Li | 2.860 | 1 | 0.0126 | 0.0131 | 0.0158 | 0.0198 | 0.0269 | 0.0344 | 33% |
| Li–Li | 2.863 | 1 | 0.0126 | 0.0131 | 0.0159 | 0.0199 | 0.0270 | 0.0345 | 33% |
| Li–N | 1.986 | 1 | 0.0075 | 0.0076 | 0.0083 | 0.0097 | 0.0125 | 0.0156 | 48% |
| Li–N | 1.988 | 1 | 0.0076 | 0.0076 | 0.0084 | 0.0098 | 0.0126 | 0.0158 | 48% |
| Li–N | 2.015 | 1 | 0.0075 | 0.0076 | 0.0084 | 0.0099 | 0.0127 | 0.0159 | 52% |
| Li–N | 2.015 | 1 | 0.0075 | 0.0076 | 0.0084 | 0.0099 | 0.0127 | 0.0159 | 52% |
| Li–N | 2.022 | 1 | 0.0075 | 0.0076 | 0.0084 | 0.0099 | 0.0128 | 0.0161 | 46% |
| Li–N | 2.025 | 1 | 0.0076 | 0.0077 | 0.0085 | 0.0100 | 0.0130 | 0.0163 | 46% |
| Li–N | 2.032 | 1 | 0.0077 | 0.0079 | 0.0087 | 0.0103 | 0.0133 | 0.0167 | 51% |
| Li–N | 2.040 | 1 | 0.0079 | 0.0080 | 0.0089 | 0.0106 | 0.0138 | 0.0173 | 49% |
| Li–N | 2.052 | 1 | 0.0083 | 0.0085 | 0.0096 | 0.0116 | 0.0152 | 0.0192 | 56% |
| Li–N | 2.053 | 1 | 0.0083 | 0.0085 | 0.0097 | 0.0116 | 0.0153 | 0.0193 | 56% |
| Li–N | 2.064 | 1 | 0.0089 | 0.0091 | 0.0105 | 0.0129 | 0.0172 | 0.0218 | 38% |
| Li–N | 2.066 | 1 | 0.0086 | 0.0088 | 0.0100 | 0.0122 | 0.0162 | 0.0205 | 44% |
| Li–N | 2.066 | 1 | 0.0086 | 0.0088 | 0.0100 | 0.0122 | 0.0162 | 0.0205 | 44% |
| Li–N | 2.068 | 1 | 0.0090 | 0.0092 | 0.0106 | 0.0131 | 0.0174 | 0.0222 | 38% |
| Li–N | 2.070 | 1 | 0.0088 | 0.0089 | 0.0102 | 0.0125 | 0.0166 | 0.0211 | 40% |
| Li–N | 2.080 | 1 | 0.0090 | 0.0091 | 0.0105 | 0.0129 | 0.0172 | 0.0219 | 38% |
| Li–N | 2.086 | 1 | 0.0090 | 0.0093 | 0.0109 | 0.0135 | 0.0180 | 0.0230 | 42% |
| Li–N | 2.086 | 1 | 0.0090 | 0.0093 | 0.0109 | 0.0135 | 0.0181 | 0.0230 | 42% |
| Li–N | 2.093 | 1 | 0.0085 | 0.0086 | 0.0098 | 0.0118 | 0.0155 | 0.0196 | 40% |
| Li–N | 2.093 | 1 | 0.0085 | 0.0087 | 0.0098 | 0.0118 | 0.0155 | 0.0196 | 40% |
| Li–N | 2.105 | 1 | 0.0103 | 0.0108 | 0.0132 | 0.0167 | 0.0229 | 0.0295 | 31% |
| Li–N | 2.110 | 1 | 0.0104 | 0.0109 | 0.0135 | 0.0172 | 0.0236 | 0.0303 | 30% |
| Li–N | 2.110 | 1 | 0.0087 | 0.0089 | 0.0103 | 0.0126 | 0.0167 | 0.0212 | 54% |
| Li–N | 2.112 | 1 | 0.0088 | 0.0090 | 0.0104 | 0.0127 | 0.0168 | 0.0214 | 53% |
| Li–N | 2.277 | 1 | 0.0123 | 0.0131 | 0.0169 | 0.0221 | 0.0309 | 0.0402 | 17% |
| Li–N | 2.278 | 1 | 0.0123 | 0.0131 | 0.0170 | 0.0223 | 0.0311 | 0.0404 | 17% |
| Li–O | 1.887 | 1 | 0.0068 | 0.0069 | 0.0075 | 0.0086 | 0.0109 | 0.0136 | 51% |
| Li–O | 1.888 | 1 | 0.0068 | 0.0069 | 0.0075 | 0.0087 | 0.0110 | 0.0137 | 51% |
| Li–O | 1.906 | 1 | 0.0069 | 0.0070 | 0.0075 | 0.0087 | 0.0111 | 0.0138 | 43% |
| Li–O | 1.907 | 1 | 0.0069 | 0.0070 | 0.0076 | 0.0087 | 0.0111 | 0.0138 | 43% |
| Li–O | 1.912 | 1 | 0.0070 | 0.0072 | 0.0080 | 0.0094 | 0.0121 | 0.0151 | 42% |
| Li–O | 1.912 | 1 | 0.0069 | 0.0070 | 0.0077 | 0.0089 | 0.0113 | 0.0141 | 40% |
| Li–O | 1.913 | 1 | 0.0070 | 0.0072 | 0.0080 | 0.0094 | 0.0121 | 0.0151 | 42% |
| Li–O | 1.913 | 1 | 0.0070 | 0.0070 | 0.0077 | 0.0089 | 0.0114 | 0.0142 | 40% |
| Li–O | 1.936 | 1 | 0.0076 | 0.0077 | 0.0085 | 0.0100 | 0.0130 | 0.0163 | 41% |
| Li–O | 1.938 | 1 | 0.0075 | 0.0076 | 0.0083 | 0.0098 | 0.0127 | 0.0159 | 43% |
| Li–O | 1.938 | 1 | 0.0075 | 0.0076 | 0.0083 | 0.0098 | 0.0127 | 0.0160 | 42% |
| Li–O | 1.940 | 1 | 0.0077 | 0.0077 | 0.0086 | 0.0102 | 0.0132 | 0.0166 | 41% |
| Li–O | 1.941 | 1 | 0.0076 | 0.0078 | 0.0087 | 0.0104 | 0.0136 | 0.0171 | 44% |
| Li–O | 1.942 | 1 | 0.0074 | 0.0075 | 0.0083 | 0.0098 | 0.0127 | 0.0159 | 36% |
| Li–O | 1.942 | 1 | 0.0076 | 0.0077 | 0.0087 | 0.0104 | 0.0136 | 0.0171 | 44% |
| Li–O | 1.944 | 1 | 0.0076 | 0.0077 | 0.0086 | 0.0102 | 0.0132 | 0.0166 | 41% |
| Li–O | 1.946 | 1 | 0.0075 | 0.0076 | 0.0084 | 0.0099 | 0.0128 | 0.0161 | 35% |
| Li–O | 1.946 | 1 | 0.0075 | 0.0075 | 0.0084 | 0.0099 | 0.0128 | 0.0160 | 34% |
| Li–O | 1.946 | 1 | 0.0075 | 0.0077 | 0.0086 | 0.0102 | 0.0133 | 0.0167 | 37% |
| Li–O | 1.947 | 1 | 0.0075 | 0.0076 | 0.0084 | 0.0099 | 0.0129 | 0.0162 | 35% |
| Li–O | 1.947 | 1 | 0.0075 | 0.0076 | 0.0084 | 0.0099 | 0.0128 | 0.0160 | 35% |
| Li–O | 1.947 | 1 | 0.0075 | 0.0077 | 0.0086 | 0.0102 | 0.0133 | 0.0167 | 37% |
| Li–O | 1.947 | 1 | 0.0075 | 0.0076 | 0.0084 | 0.0099 | 0.0128 | 0.0160 | 35% |
| Li–O | 1.948 | 1 | 0.0077 | 0.0078 | 0.0087 | 0.0103 | 0.0135 | 0.0169 | 41% |
| Li–O | 1.950 | 1 | 0.0075 | 0.0076 | 0.0085 | 0.0100 | 0.0130 | 0.0163 | 34% |
| Li–O | 1.950 | 1 | 0.0075 | 0.0076 | 0.0085 | 0.0100 | 0.0130 | 0.0164 | 34% |
| Li–O | 1.954 | 1 | 0.0076 | 0.0077 | 0.0086 | 0.0102 | 0.0132 | 0.0166 | 34% |
| Li–O | 1.955 | 1 | 0.0078 | 0.0080 | 0.0089 | 0.0107 | 0.0139 | 0.0176 | 40% |
| Li–O | 1.956 | 1 | 0.0077 | 0.0079 | 0.0089 | 0.0106 | 0.0139 | 0.0175 | 39% |
| Li–O | 1.956 | 1 | 0.0077 | 0.0079 | 0.0089 | 0.0106 | 0.0138 | 0.0174 | 39% |
| Li–O | 1.957 | 1 | 0.0077 | 0.0078 | 0.0087 | 0.0103 | 0.0134 | 0.0169 | 33% |
| Li–O | 1.957 | 1 | 0.0077 | 0.0078 | 0.0087 | 0.0104 | 0.0135 | 0.0170 | 34% |
| Li–O | 1.957 | 1 | 0.0078 | 0.0080 | 0.0089 | 0.0107 | 0.0140 | 0.0176 | 40% |
| Li–O | 1.961 | 1 | 0.0078 | 0.0080 | 0.0089 | 0.0107 | 0.0139 | 0.0176 | 35% |
| Li–O | 1.962 | 1 | 0.0079 | 0.0080 | 0.0090 | 0.0107 | 0.0140 | 0.0177 | 34% |
| Li–O | 1.962 | 1 | 0.0077 | 0.0078 | 0.0087 | 0.0103 | 0.0134 | 0.0169 | 32% |
| Li–O | 1.962 | 1 | 0.0079 | 0.0080 | 0.0090 | 0.0108 | 0.0141 | 0.0178 | 38% |
| Li–O | 1.963 | 1 | 0.0077 | 0.0079 | 0.0088 | 0.0105 | 0.0137 | 0.0172 | 32% |
| Li–O | 1.964 | 1 | 0.0077 | 0.0078 | 0.0088 | 0.0106 | 0.0138 | 0.0174 | 34% |
| Li–O | 1.964 | 1 | 0.0077 | 0.0078 | 0.0088 | 0.0106 | 0.0138 | 0.0174 | 34% |
| Li–O | 1.965 | 1 | 0.0080 | 0.0081 | 0.0091 | 0.0109 | 0.0143 | 0.0180 | 38% |
| Li–O | 1.966 | 1 | 0.0079 | 0.0080 | 0.0091 | 0.0109 | 0.0143 | 0.0181 | 33% |
| Li–O | 1.966 | 1 | 0.0078 | 0.0079 | 0.0089 | 0.0107 | 0.0139 | 0.0176 | 33% |
| Li–O | 1.968 | 1 | 0.0077 | 0.0078 | 0.0088 | 0.0105 | 0.0137 | 0.0172 | 32% |
| Li–O | 1.968 | 1 | 0.0077 | 0.0078 | 0.0088 | 0.0105 | 0.0137 | 0.0172 | 32% |
| Li–O | 1.969 | 1 | 0.0079 | 0.0081 | 0.0092 | 0.0110 | 0.0145 | 0.0183 | 33% |
| Li–O | 1.975 | 1 | 0.0079 | 0.0080 | 0.0091 | 0.0109 | 0.0144 | 0.0181 | 31% |
| Li–O | 1.975 | 1 | 0.0079 | 0.0081 | 0.0091 | 0.0109 | 0.0143 | 0.0180 | 31% |
| Li–O | 1.976 | 1 | 0.0079 | 0.0080 | 0.0090 | 0.0108 | 0.0141 | 0.0177 | 30% |
| Li–O | 1.981 | 1 | 0.0080 | 0.0081 | 0.0093 | 0.0112 | 0.0147 | 0.0186 | 30% |
| Li–O | 1.982 | 1 | 0.0081 | 0.0083 | 0.0094 | 0.0113 | 0.0149 | 0.0188 | 29% |
| Li–O | 1.982 | 1 | 0.0080 | 0.0081 | 0.0092 | 0.0110 | 0.0144 | 0.0182 | 30% |
| Li–O | 1.986 | 1 | 0.0082 | 0.0083 | 0.0095 | 0.0114 | 0.0151 | 0.0191 | 29% |
| Li–O | 1.989 | 1 | 0.0081 | 0.0083 | 0.0094 | 0.0113 | 0.0149 | 0.0189 | 29% |
| Li–O | 1.992 | 1 | 0.0081 | 0.0083 | 0.0095 | 0.0115 | 0.0151 | 0.0191 | 31% |
| Li–O | 1.996 | 1 | 0.0082 | 0.0084 | 0.0096 | 0.0116 | 0.0153 | 0.0194 | 30% |
| Li–O | 1.998 | 1 | 0.0082 | 0.0084 | 0.0095 | 0.0115 | 0.0153 | 0.0193 | 28% |
| Li–O | 2.004 | 1 | 0.0085 | 0.0088 | 0.0102 | 0.0125 | 0.0166 | 0.0211 | 28% |
| Li–O | 2.008 | 1 | 0.0084 | 0.0086 | 0.0099 | 0.0120 | 0.0160 | 0.0203 | 27% |
| Li–O | 2.008 | 1 | 0.0084 | 0.0086 | 0.0099 | 0.0120 | 0.0159 | 0.0202 | 27% |
| Li–O | 2.009 | 1 | 0.0085 | 0.0087 | 0.0101 | 0.0123 | 0.0164 | 0.0209 | 28% |
| Li–O | 2.010 | 1 | 0.0086 | 0.0089 | 0.0104 | 0.0127 | 0.0170 | 0.0217 | 27% |
| Li–O | 2.010 | 1 | 0.0087 | 0.0088 | 0.0102 | 0.0124 | 0.0166 | 0.0211 | 31% |
| Li–O | 2.013 | 1 | 0.0087 | 0.0089 | 0.0102 | 0.0125 | 0.0167 | 0.0213 | 30% |
| Li–O | 2.015 | 1 | 0.0085 | 0.0087 | 0.0100 | 0.0122 | 0.0162 | 0.0206 | 25% |
| Li–O | 2.015 | 1 | 0.0085 | 0.0086 | 0.0100 | 0.0122 | 0.0162 | 0.0205 | 25% |
| Li–O | 2.017 | 1 | 0.0087 | 0.0089 | 0.0104 | 0.0129 | 0.0172 | 0.0219 | 26% |
| Li–O | 2.017 | 1 | 0.0091 | 0.0095 | 0.0112 | 0.0140 | 0.0189 | 0.0242 | 30% |
| Li–O | 2.017 | 1 | 0.0091 | 0.0095 | 0.0112 | 0.0140 | 0.0189 | 0.0242 | 30% |
| Li–O | 2.019 | 1 | 0.0087 | 0.0089 | 0.0103 | 0.0126 | 0.0169 | 0.0215 | 25% |
| Li–O | 2.022 | 1 | 0.0087 | 0.0089 | 0.0104 | 0.0128 | 0.0170 | 0.0217 | 25% |
| Li–O | 2.022 | 1 | 0.0086 | 0.0088 | 0.0103 | 0.0126 | 0.0168 | 0.0214 | 26% |
| Li–O | 2.023 | 1 | 0.0088 | 0.0091 | 0.0107 | 0.0132 | 0.0177 | 0.0226 | 25% |
| Li–O | 2.023 | 1 | 0.0088 | 0.0090 | 0.0105 | 0.0129 | 0.0172 | 0.0219 | 25% |
| Li–O | 2.024 | 1 | 0.0087 | 0.0089 | 0.0103 | 0.0127 | 0.0169 | 0.0216 | 27% |
| Li–O | 2.030 | 1 | 0.0088 | 0.0091 | 0.0107 | 0.0133 | 0.0178 | 0.0227 | 24% |
| Li–O | 2.033 | 1 | 0.0088 | 0.0090 | 0.0105 | 0.0130 | 0.0174 | 0.0221 | 23% |
| Li–O | 2.034 | 1 | 0.0088 | 0.0091 | 0.0106 | 0.0131 | 0.0175 | 0.0223 | 22% |
| Li–O | 2.035 | 1 | 0.0089 | 0.0092 | 0.0108 | 0.0134 | 0.0180 | 0.0229 | 24% |
| Li–O | 2.037 | 1 | 0.0093 | 0.0097 | 0.0117 | 0.0146 | 0.0199 | 0.0254 | 23% |
| Li–O | 2.041 | 1 | 0.0090 | 0.0093 | 0.0111 | 0.0138 | 0.0185 | 0.0237 | 23% |
| Li–O | 2.042 | 1 | 0.0091 | 0.0094 | 0.0112 | 0.0139 | 0.0188 | 0.0241 | 23% |
| Li–O | 2.045 | 1 | 0.0088 | 0.0091 | 0.0107 | 0.0132 | 0.0177 | 0.0226 | 22% |
| Li–O | 2.046 | 1 | 0.0095 | 0.0099 | 0.0120 | 0.0150 | 0.0205 | 0.0263 | 21% |
| Li–O | 2.046 | 1 | 0.0089 | 0.0091 | 0.0107 | 0.0132 | 0.0178 | 0.0227 | 22% |
| Li–O | 2.061 | 1 | 0.0095 | 0.0098 | 0.0118 | 0.0149 | 0.0202 | 0.0259 | 19% |
| Li–O | 2.062 | 1 | 0.0094 | 0.0098 | 0.0118 | 0.0149 | 0.0202 | 0.0259 | 19% |
| Li–O | 2.064 | 1 | 0.0095 | 0.0099 | 0.0120 | 0.0151 | 0.0205 | 0.0263 | 19% |
| Li–O | 2.075 | 1 | 0.0115 | 0.0138 | 0.0191 | 0.0258 | 0.0365 | 0.0476 | 20% |
| Li–O | 2.081 | 1 | 0.0117 | 0.0141 | 0.0197 | 0.0266 | 0.0377 | 0.0493 | 19% |
| Li–O | 2.099 | 1 | 0.0101 | 0.0106 | 0.0131 | 0.0168 | 0.0230 | 0.0296 | 13% |
| Li–O | 2.102 | 1 | 0.0102 | 0.0107 | 0.0132 | 0.0169 | 0.0232 | 0.0299 | 12% |
| Li–O | 2.216 | 1 | 0.0130 | 0.0143 | 0.0195 | 0.0261 | 0.0370 | 0.0482 | −1% |
| Li–O | 2.219 | 1 | 0.0131 | 0.0144 | 0.0197 | 0.0264 | 0.0374 | 0.0488 | −2% |

Where a shell is narrow, a measurement sees its thermal σ² and the static variance of its lengths added together. By kind, and split at any gap of over 0.2 Å, these are:

| Pair | Contacts in the primitive cell | Mean length (Å) | Static variance (Å²) | Thermal σ² at 20 K (Å²) | At 300 K | Range of lengths (Å) | Range of σ² at 300 K |
| --- | --- | --- | --- | --- | --- | --- | --- |
| Li–H | 16 | 2.134 | 0.0100 | 0.0299 | 0.0489 | 1.997 to 2.271 | 0.0302 to 0.1003 |
| H–N | 12 | 1.018 | 0.0000 | 0.0052 | 0.0052 | 1.016 to 1.021 | 0.0051 to 0.0052 |
| Li–Li | 83 | 2.330 | 0.0110 | 0.0097 | 0.0128 | 2.242 to 2.863 | 0.0110 to 0.0251 |
| Li–N | 26 | 2.077 | 0.0046 | 0.0088 | 0.0128 | 1.986 to 2.278 | 0.0097 to 0.0223 |
| Li–O | 94 | 1.989 | 0.0033 | 0.0083 | 0.0121 | 1.887 to 2.219 | 0.0086 to 0.0266 |

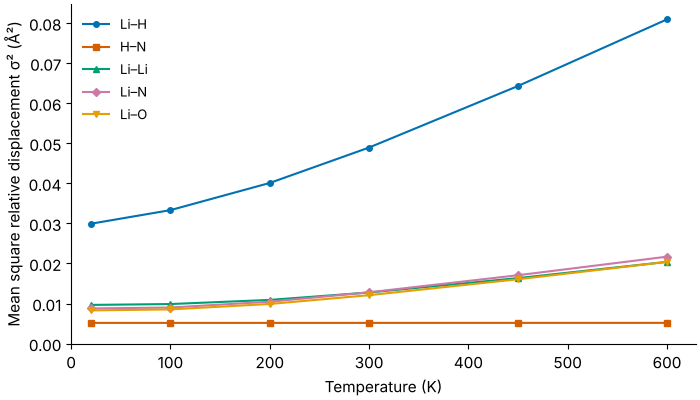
The mean σ² of each kind of near contact in S26. A stiff bond has a small value that rises slowly.

### Pair distribution

Every pair within 13.5 Å adds a Gaussian of variance σ² at its distance. With ρᵢⱼ(r) the pairs of two elements per Å and per atom, each counted from both of its atoms, ρ the atoms per Å³ and w an element's weight, G(r) = Σ wᵢ·wⱼ·ρᵢⱼ(r)/(⟨w⟩²·r) − 4πr·ρ. Here ρ = 1/7.743. For X-rays w is taken as the atomic number. At 300 K, in 1/Å²:

| r (Å) | X-rays |
| --- | --- |
| 1.20 | −1.91 |
| 1.30 | −2.10 |
| 1.40 | −2.26 |
| 1.50 | −2.40 |
| 1.60 | −2.53 |
| 1.70 | −2.30 |
| 1.80 | −0.13 |
| 1.90 | 4.54 |
| 2.00 | 6.34 |
| 2.10 | 3.22 |
| 2.20 | 0.40 |
| 2.30 | −0.66 |
| 2.40 | −1.92 |
| 2.50 | −3.14 |
| 2.60 | −3.70 |
| 2.70 | −3.91 |
| 2.80 | −4.04 |
| 2.90 | −4.03 |
| 3.00 | −3.20 |
| 3.10 | 1.14 |
| 3.20 | 9.26 |
| 3.30 | 9.73 |
| 3.40 | 1.96 |
| 3.50 | −1.91 |
| 3.60 | −0.58 |
| 3.70 | 4.08 |
| 3.80 | 8.09 |
| 3.90 | 6.26 |
| 4.00 | 0.75 |
| 4.10 | −3.26 |
| 4.20 | −5.00 |
| 4.30 | −5.51 |
| 4.40 | −4.95 |
| 4.50 | −2.99 |
| 4.60 | −1.23 |
| 4.70 | −2.12 |
| 4.80 | −2.79 |
| 4.90 | −0.24 |
| 5.00 | 2.70 |
| 5.10 | 2.17 |
| 5.20 | −0.96 |
| 5.30 | −3.61 |
| 5.40 | −3.74 |
| 5.50 | 0.45 |
| 5.60 | 6.67 |
| 5.70 | 7.07 |
| 5.80 | 3.30 |
| 5.90 | 2.69 |
| 6.00 | 2.91 |
| 6.10 | −0.07 |
| 6.20 | −3.86 |
| 6.30 | −5.25 |
| 6.40 | −3.79 |
| 6.50 | −1.18 |
| 6.60 | 0.36 |
| 6.70 | 2.41 |
| 6.80 | 4.72 |
| 6.90 | 3.23 |
| 7.00 | −0.94 |
| 7.10 | −2.56 |
| 7.20 | 0.33 |
| 7.30 | 3.68 |
| 7.40 | 2.59 |
| 7.50 | −0.31 |
| 7.60 | −2.71 |
| 7.70 | −5.10 |
| 7.80 | −6.16 |
| 7.90 | −5.07 |
| 8.00 | −3.33 |

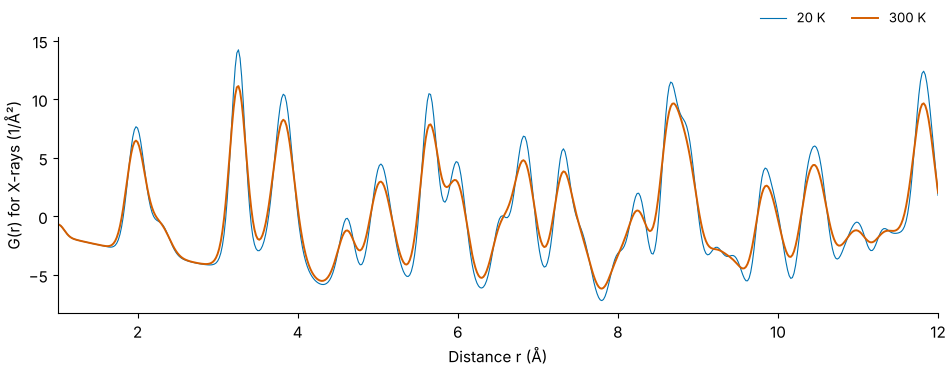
The reduced pair distribution function of S26 at 20 and 300 K, weighted for X-rays. The peaks' widths come from harmonic vibration alone, with no instrument's blur.

### Kinetic energies and isotopes

An atom's kinetic energy K is half of its share of every mode's energy, and its mean force constant is its mass times its mean square angular frequency. K exceeds the classical 3kT/2 by an amount that, when hot, goes as the force constant over the mass, so among one element's sites the stiffest draws the heavy isotopes most. Modes too soft to count elsewhere are given their classical energy here. For a nominal isotope one unit heavier than the element's mean mass m, whether or not it has one, ln β = (K/kT − 3/2)/(m + 1), to first order in the mass. For the first site below at 300 K that is (154.527/25.852 − 1.5)/(1.01 + 1) = 2229.77×10⁻³. Between two phases at equilibrium the difference of their 1000 ln β is the vibrational part of the fractionation, per thousand. In the heaviest elements the nucleus's size matters more.

| Element | Atoms | Nearest neighbour (Å) | K at 20 K (meV) | K at 300 K | K at 600 K | Force constant (N/m) | 1000 ln β at 300 K | At 600 K |
| --- | --- | --- | --- | --- | --- | --- | --- | --- |
| H | 1 | 1.019 | 148.878 | 154.527 | 171.612 | 256 | 2229.77 | 905.94 |
| H | 1 | 1.019 | 150.699 | 155.777 | 172.477 | 257 | 2253.84 | 914.27 |
| H | 1 | 1.016 | 141.665 | 150.897 | 170.167 | 257 | 2159.83 | 892.02 |
| H | 1 | 1.016 | 147.284 | 154.115 | 172.093 | 260 | 2221.83 | 910.57 |
| H | 1 | 1.017 | 152.351 | 157.496 | 173.614 | 261 | 2286.96 | 925.23 |
| H | 1 | 1.016 | 147.343 | 154.180 | 172.153 | 260 | 2223.09 | 911.15 |
| H | 1 | 1.017 | 152.312 | 157.470 | 173.598 | 261 | 2286.47 | 925.06 |
| H | 1 | 1.019 | 150.666 | 155.743 | 172.450 | 257 | 2253.19 | 914.01 |
| H | 1 | 1.016 | 141.652 | 150.844 | 170.118 | 257 | 2158.81 | 891.55 |
| H | 1 | 1.021 | 150.595 | 155.540 | 172.012 | 254 | 2249.29 | 909.79 |
| H | 1 | 1.019 | 148.890 | 154.519 | 171.590 | 256 | 2229.60 | 905.73 |
| H | 1 | 1.021 | 150.559 | 155.503 | 171.972 | 254 | 2248.57 | 909.40 |
| Li | 1 | 1.938 | 43.803 | 55.180 | 86.456 | 101 | 79.91 | 21.68 |
| Li | 1 | 1.941 | 44.377 | 55.552 | 86.651 | 103 | 81.72 | 22.15 |
| Li | 1 | 1.969 | 42.609 | 54.343 | 85.962 | 95 | 75.83 | 20.48 |
| Li | 1 | 1.946 | 42.981 | 54.604 | 86.112 | 97 | 77.10 | 20.84 |
| Li | 1 | 1.887 | 39.329 | 52.715 | 85.095 | 86 | 67.90 | 18.36 |
| Li | 1 | 1.907 | 44.910 | 55.828 | 86.807 | 105 | 83.06 | 22.53 |
| Li | 1 | 1.942 | 42.669 | 54.402 | 85.994 | 96 | 76.12 | 20.55 |
| Li | 1 | 1.944 | 43.556 | 55.043 | 86.377 | 100 | 79.24 | 21.49 |
| Li | 1 | 1.947 | 43.360 | 54.785 | 86.209 | 98 | 77.98 | 21.08 |
| Li | 1 | 1.962 | 43.377 | 54.804 | 86.220 | 98 | 78.08 | 21.11 |
| Li | 1 | 1.938 | 43.791 | 55.169 | 86.449 | 101 | 79.85 | 21.66 |
| Li | 1 | 2.052 | 34.972 | 50.106 | 83.631 | 69 | 55.19 | 14.80 |
| Li | 1 | 1.966 | 42.628 | 54.362 | 85.973 | 95 | 75.92 | 20.50 |
| Li | 1 | 1.946 | 42.956 | 54.601 | 86.111 | 97 | 77.08 | 20.84 |
| Li | 1 | 1.888 | 39.338 | 52.727 | 85.102 | 86 | 67.96 | 18.38 |
| Li | 1 | 1.912 | 38.055 | 52.126 | 84.771 | 82 | 65.03 | 17.58 |
| Li | 1 | 1.950 | 42.988 | 54.591 | 86.102 | 97 | 77.04 | 20.82 |
| Li | 1 | 1.936 | 41.698 | 53.796 | 85.664 | 92 | 73.16 | 19.75 |
| Li | 1 | 1.912 | 42.179 | 54.238 | 85.919 | 95 | 75.32 | 20.37 |
| Li | 1 | 1.982 | 42.276 | 54.108 | 85.825 | 94 | 74.68 | 20.14 |
| Li | 1 | 2.010 | 43.287 | 54.797 | 86.226 | 98 | 78.04 | 21.12 |
| Li | 1 | 1.942 | 44.382 | 55.554 | 86.652 | 103 | 81.73 | 22.16 |
| Li | 1 | 1.946 | 43.564 | 54.912 | 86.276 | 99 | 78.60 | 21.24 |
| Li | 1 | 1.982 | 43.166 | 54.596 | 86.091 | 97 | 77.06 | 20.79 |
| Li | 1 | 2.017 | 38.723 | 51.949 | 84.607 | 80 | 64.17 | 17.18 |
| Li | 1 | 1.906 | 44.899 | 55.823 | 86.804 | 105 | 83.04 | 22.53 |
| Li | 1 | 1.954 | 43.229 | 54.715 | 86.168 | 98 | 77.64 | 20.98 |
| Li | 1 | 1.955 | 43.478 | 55.001 | 86.355 | 100 | 79.04 | 21.43 |
| Li | 1 | 1.947 | 43.413 | 54.820 | 86.229 | 98 | 78.15 | 21.13 |
| Li | 1 | 1.975 | 43.273 | 54.695 | 86.153 | 97 | 77.54 | 20.94 |
| N | 1 | 1.016 | 45.418 | 61.181 | 93.817 | 564 | 57.75 | 20.96 |
| N | 1 | 1.016 | 42.999 | 59.897 | 93.084 | 546 | 54.43 | 20.01 |
| N | 1 | 1.019 | 44.309 | 60.467 | 93.352 | 545 | 55.90 | 20.36 |
| N | 1 | 1.017 | 43.022 | 60.092 | 93.184 | 544 | 54.94 | 20.14 |
| N | 1 | 1.019 | 44.315 | 60.469 | 93.352 | 545 | 55.91 | 20.36 |
| N | 1 | 1.017 | 42.989 | 60.076 | 93.175 | 544 | 54.90 | 20.13 |
| O | 1 | 1.947 | 36.396 | 50.278 | 83.647 | 158 | 26.17 | 6.93 |
| O | 1 | 1.947 | 35.801 | 49.947 | 83.466 | 153 | 25.41 | 6.72 |
| O | 1 | 1.944 | 35.976 | 50.116 | 83.559 | 156 | 25.80 | 6.83 |
| O | 1 | 1.956 | 34.683 | 49.422 | 83.184 | 146 | 24.22 | 6.40 |
| O | 1 | 1.913 | 35.474 | 49.838 | 83.413 | 152 | 25.17 | 6.66 |
| O | 1 | 1.942 | 35.722 | 49.904 | 83.442 | 152 | 25.32 | 6.70 |
| O | 1 | 1.938 | 35.544 | 49.883 | 83.433 | 152 | 25.27 | 6.69 |
| O | 1 | 1.888 | 36.771 | 50.726 | 83.913 | 165 | 27.19 | 7.23 |
| O | 1 | 1.912 | 35.444 | 49.822 | 83.404 | 152 | 25.13 | 6.65 |
| O | 1 | 1.946 | 36.002 | 50.045 | 83.518 | 154 | 25.64 | 6.78 |
| O | 1 | 1.936 | 35.617 | 49.919 | 83.453 | 153 | 25.35 | 6.71 |
| O | 1 | 1.887 | 36.764 | 50.723 | 83.912 | 165 | 27.18 | 7.23 |

## Limits

As a test, six supercells were drawn from the harmonic phonons' own distribution of displacements, with zero-point motion. This is the rms force that the harmonic constants miss in them, as a share of the whole, at the first of 100, 300 and 600 K where it passes 40%. The test's supercell is smaller than the phonons', and has harmonic constants of its own. A large share need not shift an element's mean frequency much.

| T (K) | All atoms of S26 | H | Li | N | O |
| --- | --- | --- | --- | --- | --- |
| 100 | 57% | 62% | 25% | 59% | 26% |

The motion is harmonic, so the peaks are symmetric. These values have no error bar of their own. With the force constants interpolated between the supercell's own wave vectors, S26 has imaginary modes down to 2.44i THz, which are left out of any sum that meets them. At q = (1/2, 0, 1/2) in the conventional cell's reciprocal axes, interpolation gives 2.44i THz, and a supercell that holds that wave vector gives 2.30i THz. So the structure may distort when cold, and values that hang on the lowest modes are unsure. In S26 57% of the rms force at 100 K isn't harmonic, so its values at that temperature and above are rough. No separate long-range electric term is added to the phonons, so the splitting of longitudinal from transverse optical modes is missing at Γ and rough near it. The Li–H shell has no clear end, as the next distance after 2.271 Å is 2.366 Å. No G(r) is given for neutrons, since the mean scattering length that divides it is near zero or isn't tabulated. Hydrogen's ln β is rough, since it is first order in a mass that doubles.
